# Inelastic neutron scattering: Ca3Sc2P4O16, polymorph F3

The nominal charges in Ca3Sc2P4O16 are Ca +2, Sc +3, P +5 and O -2.

The phonons here are calculated in the learned interatomic potential that was used for the structure search.

A neutron that creates a phonon loses that phonon's energy, so the scattering at each momentum transfer Q maps the spectrum. For one mode of angular frequency ω and eigenvector e, the strength is |Σ b·exp(−Q·U·Q/2)·(Q·e)/√m|²·(n + 1)·ħ/(2ω). Σ runs over the primitive cell's N atoms, b is the natural element's coherent scattering length in pymatgen's table, U the atom's mean square displacement, m its mass and n the mode's occupation. The dynamical matrix is taken at Q with the atoms' positions in its phases, so e already holds the phase factor through which the atoms interfere. S(Q, E) is the sum of the strengths in an energy bin, averaged over the directions of Q, and divided by N and by the bin's width. Modes under 0.1 THz are left out.

Polymorph F3's values are those of ordering F3-1 (P1, 25 atoms) alone. It stands for 100% of the weight at 300 K, which is its own and that of any other orderings that weren't calculated and are assigned to it. It is periodic, so disorder among the sites isn't included.

## Polymorph F3

The phonons are the learned potential's, from a supercell of 3275 atoms. In each of 40 shells of Q, 0.25 1/Å thick, 100 vectors were drawn at random. The table gives S(Q, E) in thousandths of fm² per meV and atom, averaged over ranges of Q in 1/Å. Empty rows are skipped. Below the optical modes the scattering comes from few of the vectors, and is the least sure. Warming fills the low modes, but its thermal factor also weakens every one-phonon line, so the warm spectrum can lie under the cold one at high energies.

| Energy (meV) | 20 K, Q 0 to 2 | 20 K, Q 2 to 4 | 20 K, Q 4 to 6 | 20 K, Q 6 to 8 | 20 K, Q 8 to 10 | 300 K, Q 2 to 10 |
| --- | --- | --- | --- | --- | --- | --- |
| 0.0 to 2.6 | 0.1 | 0.9 | 4.7 | 0.6 | 24.6 | 50.8 |
| 2.6 to 5.2 | 0.8 | 9.6 | 23.6 | 43.9 | 57.0 | 143.8 |
| 5.2 to 7.8 | 2.9 | 27.0 | 73.2 | 130.4 | 190.0 | 297.9 |
| 7.8 to 10.3 | 3.0 | 29.9 | 78.2 | 125.9 | 192.9 | 238.4 |
| 10.3 to 12.9 | 2.9 | 27.4 | 70.7 | 120.6 | 192.0 | 187.9 |
| 12.9 to 15.5 | 3.7 | 34.4 | 88.1 | 157.1 | 247.6 | 205.2 |
| 15.5 to 18.1 | 2.8 | 27.3 | 73.8 | 119.9 | 183.3 | 142.1 |
| 18.1 to 20.7 | 2.7 | 24.4 | 62.5 | 105.9 | 178.7 | 116.7 |
| 20.7 to 23.3 | 2.5 | 25.0 | 61.8 | 108.7 | 164.1 | 105.3 |
| 23.3 to 25.9 | 2.6 | 23.2 | 60.6 | 100.1 | 157.0 | 94.4 |
| 25.9 to 28.4 | 2.0 | 18.6 | 47.6 | 80.4 | 124.2 | 71.3 |
| 28.4 to 31.0 | 1.7 | 14.0 | 35.3 | 63.8 | 93.8 | 52.3 |
| 31.0 to 33.6 | 1.8 | 13.3 | 34.8 | 61.9 | 95.9 | 50.2 |
| 33.6 to 36.2 | 1.9 | 13.3 | 36.9 | 62.0 | 97.6 | 49.8 |
| 36.2 to 38.8 | 1.5 | 9.8 | 29.1 | 45.6 | 73.3 | 36.7 |
| 38.8 to 41.4 | 1.5 | 9.7 | 26.1 | 43.9 | 69.7 | 34.6 |
| 41.4 to 44.0 | 1.3 | 8.1 | 21.5 | 33.7 | 51.3 | 26.3 |
| 44.0 to 46.5 | 0.9 | 4.8 | 14.2 | 25.8 | 39.9 | 18.9 |
| 46.5 to 49.1 | 0.9 | 5.4 | 15.4 | 25.8 | 43.5 | 19.6 |
| 49.1 to 51.7 | 0.8 | 4.8 | 12.7 | 22.9 | 34.1 | 14.2 |
| 51.7 to 54.3 | 0.7 | 3.6 | 9.9 | 18.9 | 27.8 | 11.7 |
| 54.3 to 56.9 | 1.5 | 7.5 | 21.8 | 38.2 | 55.5 | 22.6 |
| 56.9 to 59.5 | 1.3 | 6.4 | 18.0 | 31.5 | 45.3 | 18.7 |
| 59.5 to 62.1 | 1.0 | 4.8 | 13.6 | 23.7 | 36.1 | 14.9 |
| 62.1 to 64.6 | 0.2 | 0.7 | 2.4 | 4.8 | 6.8 | 2.9 |
| 64.6 to 67.2 | 0.0 | 0.1 | 0.1 | 0.2 | 0.7 | 0.2 |
| 67.2 to 69.8 | 0.6 | 3.8 | 14.6 | 20.5 | 34.3 | 13.3 |
| 69.8 to 72.4 | 0.7 | 4.3 | 16.2 | 24.9 | 41.6 | 15.8 |
| 72.4 to 75.0 | 0.7 | 4.2 | 15.2 | 23.4 | 39.6 | 15.3 |
| 75.0 to 77.6 | 0.6 | 3.3 | 11.6 | 18.9 | 29.7 | 11.7 |
| 77.6 to 80.2 | 0.6 | 3.0 | 11.0 | 16.4 | 29.0 | 10.7 |
| 80.2 to 82.7 | 0.4 | 1.8 | 6.5 | 9.5 | 17.0 | 6.6 |
| 82.7 to 85.3 | 0.4 | 1.6 | 6.0 | 8.7 | 15.0 | 5.7 |
| 85.3 to 87.9 | 0.0 | 0.1 | 0.2 | 0.4 | 0.8 | 0.3 |
| 113.8 to 116.4 | 0.1 | 0.3 | 0.9 | 2.2 | 2.0 | 1.0 |
| 116.4 to 118.9 | 0.3 | 1.2 | 2.6 | 5.6 | 8.3 | 3.2 |
| 121.5 to 124.1 | 0.8 | 2.9 | 7.4 | 16.1 | 20.6 | 8.9 |
| 124.1 to 126.7 | 0.6 | 3.2 | 6.2 | 14.4 | 18.4 | 7.7 |
| 126.7 to 129.3 | 0.4 | 3.2 | 5.9 | 14.1 | 16.9 | 7.3 |
| 129.3 to 131.9 | 0.6 | 2.9 | 6.2 | 14.0 | 18.0 | 7.4 |
| 131.9 to 134.5 | 0.2 | 1.7 | 2.6 | 6.7 | 7.7 | 3.5 |
| 134.5 to 137.0 | 0.3 | 3.1 | 4.5 | 12.5 | 13.4 | 6.1 |
| 137.0 to 139.6 | 0.1 | 1.9 | 2.3 | 6.0 | 6.9 | 3.2 |
| 139.6 to 142.2 | 0.0 | 0.2 | 0.2 | 0.6 | 1.0 | 0.4 |
| 142.2 to 144.8 | 0.1 | 1.7 | 2.2 | 6.0 | 6.8 | 3.1 |
| 144.8 to 147.4 | 0.1 | 1.7 | 2.4 | 6.7 | 7.4 | 3.3 |
| 147.4 to 150.0 | 0.1 | 1.0 | 1.3 | 4.0 | 4.7 | 2.0 |
| 150.0 to 152.6 | 0.0 | 0.1 | 0.1 | 0.3 | 0.3 | 0.2 |

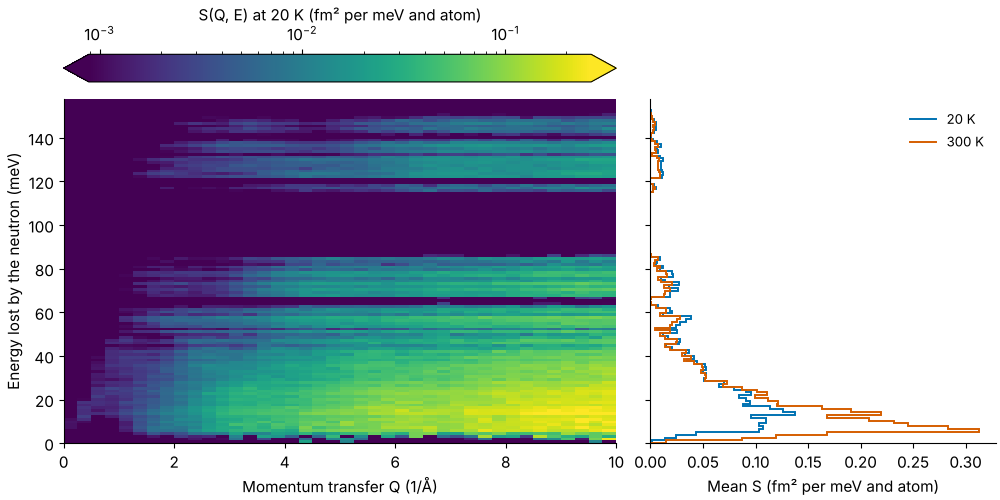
The coherent one-phonon scattering by a powder of F3 at 20 K (left, on a logarithmic scale), and its mean over Q from 2 to 10 1/Å at two temperatures (right). The speckle comes from sampling 100 vectors in each shell of Q.

These are the peaks of the mean spectrum at 20 K. A peak is a bin, 1.29 meV wide, that stands over three combined standard errors above the dip between it and any higher one. The search starts after the first bin that lies wholly above 0.1 THz, and at most the ten highest are listed.

| Energy (meV) | THz | S (fm² per meV and atom) | Standard error of S over ten batches of directions |
| --- | --- | --- | --- |
| 9.7 | 2.34 | 0.1102 | ±0.0035 |
| 13.6 | 3.28 | 0.1373 | ±0.0028 |
| 18.7 | 4.53 | 0.0952 | ±0.0015 |
| 22.6 | 5.47 | 0.0959 | ±0.0019 |
| 39.4 | 9.54 | 0.0418 | ±0.0005 |
| 47.2 | 11.41 | 0.0285 | ±0.0007 |
| 51.1 | 12.35 | 0.0254 | ±0.0008 |
| 57.5 | 13.91 | 0.0385 | ±0.0008 |
| 70.5 | 17.04 | 0.0263 | ±0.0005 |
| 73.0 | 17.66 | 0.0275 | ±0.0005 |

## Limits

As a test, six supercells were drawn from the harmonic phonons' own distribution of displacements, with zero-point motion. This is the rms force that the harmonic constants miss in them, as a share of the whole, at the first of 100, 300 and 600 K where it passes 40%. The test's supercell is smaller than the phonons', and has harmonic constants of its own. A large share need not shift an element's mean frequency much.

| T (K) | All atoms of F3 | O | P | Ca | Sc |
| --- | --- | --- | --- | --- | --- |
| 300 | 23% | 25% | 19% | 40% | 24% |

The bars cover the sampling alone. Incoherent scattering, absorption, scattering by several phonons and the modes' widths are left out, as is which Q and E an instrument can reach. For Ca in F3 40% of the rms force isn't harmonic at 300 K, so that element's motion is rough from there. No separate long-range electric term is added to the phonons, so the splitting of longitudinal from transverse optical modes is missing at Γ and rough near it.
